# The melt: density, structure, diffusion, conductivity and viscosity: Sr2CdSi6Pb3O18, polymorph F1

The nominal charges in Sr2CdSi6Pb3O18 are Sr +2, Cd +2, Si +4, Pb +2 and O -2.

Classical molecular dynamics of the melt in a learned interatomic potential, with diffusion from mean squared displacements and viscosity from the Green–Kubo relation. A melt has no memory of a polymorph, so this holds for the composition. The box holds 480 atoms for 82 ps, so the melt cannot part into two liquids or lose a gas as a real one might, and diffusion in so small a box is somewhat too slow. The nuclei are classical, and the potential has no explicit electrons.

A box of 480 atoms was melted at 2880 K and drawn out into a cube. Copies were run at 1.05, 1.2 and 1.35 times 2060 K, from which a slab of polymorph F1 showed signs of melting beside its melt in the runs on the crystal. The melting point may lie well below that. Each settled for 12 ps and was measured for 20 ps at zero pressure, and then ran for 50 ps at its mean volume with a weak thermostat. The time step was 2 fs.

A run is left out if it swelled to over 2.5 times the volume of the crystal at rest, as when something boils off, or if its volume drifted steadily by over 6% from the first three tenths of the measured stretch to the last three. So is any run hotter than one that swelled.

| T (K) | Volume over the crystal's | Drift (%) | Kept |
| --- | --- | --- | --- |
| 2160 | 1.22 ± 0.01 | 1.4 | yes |
| 2470 | 1.25 ± 0.01 | -0.4 | yes |
| 2780 | 1.28 ± 0.01 | -2.3 | yes |

## Density and heat capacity

The enthalpy is measured from the crystal at rest, whose volume is 13.82 Å³ per atom. Errors are from five blocks, and are doubled, since a melt's blocks are correlated. The density is 1.66054 × 45.525/V, where 45.525 is the mean atomic mass.

| T set (K) | T found (K) | Enthalpy (meV/atom) | V (Å³/atom) | Density (g/cm³) |
| --- | --- | --- | --- | --- |
| 2160 | 2175 | 720.0 ± 4.4 | 16.83 ± 0.11 | 4.491 ± 0.029 |
| 2470 | 2466 | 820.6 ± 6.2 | 17.29 ± 0.05 | 4.372 ± 0.013 |
| 2780 | 2793 | 928.9 ± 18.4 | 17.66 ± 0.16 | 4.281 ± 0.040 |

A melt that is still settling, or boiling, shows a drift. These are successive tenths of each measured stretch, as the enthalpy and V.

| Tenth | 2160 K | 2470 K | 2780 K |
| --- | --- | --- | --- |
| 1 | 729.3, 16.71 | 811.8, 17.38 | 902.7, 17.79 |
| 2 | 710.9, 16.75 | 822.8, 17.36 | 934.2, 17.99 |
| 3 | 723.3, 16.75 | 828.8, 17.41 | 977.1, 18.09 |
| 4 | 722.4, 16.94 | 804.7, 17.03 | 951.1, 17.55 |
| 5 | 714.8, 16.74 | 819.9, 17.19 | 922.6, 17.66 |
| 6 | 712.3, 16.63 | 806.5, 17.35 | 937.8, 17.51 |
| 7 | 713.1, 16.92 | 820.1, 17.28 | 914.5, 17.37 |
| 8 | 721.4, 17.03 | 831.0, 17.27 | 913.1, 17.63 |
| 9 | 722.5, 17.04 | 839.4, 17.22 | 912.7, 17.42 |
| 10 | 729.9, 16.82 | 820.6, 17.43 | 923.4, 17.57 |

A straight line's slope is Σ (T − T̄) y / Σ (T − T̄)², with the temperatures found, and its error is from the points' errors or their scatter, whichever is larger. With y = ln V the expansion is 14.77/191178 = 77 ± 19 × 10⁻⁶/K, and with y the enthalpy the heat capacity is 64607/191178 = 0.3379 meV/K per atom, or 3.92 ± 0.36 k.

## Structure

g(r) is the density of one element's atoms at a distance r from another's, over their mean density. It was gathered in steps of 0.05 Å, and is printed in steps of 0.1 Å from the first that isn't empty.

At 2160 K:

| r (Å) | O–O | O–Si | O–Sr | O–Cd | O–Pb | Si–Si | Si–Sr | Si–Cd | Si–Pb | Sr–Sr | Sr–Cd | Sr–Pb | Cd–Cd | Cd–Pb | Pb–Pb |
| --- | --- | --- | --- | --- | --- | --- | --- | --- | --- | --- | --- | --- | --- | --- | --- |
| 1.35 | 0 | 0.01 | 0 | 0 | 0 | 0 | 0 | 0 | 0 | 0 | 0 | 0 | 0 | 0 | 0 |
| 1.45 | 0 | 1.26 | 0 | 0 | 0 | 0 | 0 | 0 | 0 | 0 | 0 | 0 | 0 | 0 | 0 |
| 1.55 | 0 | 9.54 | 0 | 0 | 0 | 0 | 0 | 0 | 0 | 0 | 0 | 0 | 0 | 0 | 0 |
| 1.65 | 0 | 13.38 | 0 | 0 | 0 | 0 | 0 | 0 | 0 | 0 | 0 | 0 | 0 | 0 | 0 |
| 1.75 | 0 | 6.34 | 0 | 0.01 | 0 | 0 | 0 | 0 | 0 | 0 | 0 | 0 | 0 | 0 | 0 |
| 1.85 | 0 | 1.75 | 0 | 0.30 | 0.03 | 0 | 0 | 0 | 0 | 0 | 0 | 0 | 0 | 0 | 0 |
| 1.95 | 0 | 0.38 | 0.02 | 1.35 | 0.34 | 0 | 0 | 0 | 0 | 0 | 0 | 0 | 0 | 0 | 0 |
| 2.05 | 0 | 0.09 | 0.14 | 3.07 | 1.14 | 0 | 0 | 0 | 0 | 0 | 0 | 0 | 0 | 0 | 0 |
| 2.15 | 0.03 | 0.02 | 0.70 | 3.50 | 1.90 | 0 | 0 | 0 | 0 | 0 | 0 | 0 | 0 | 0 | 0 |
| 2.25 | 0.18 | 0.01 | 1.58 | 3.25 | 2.23 | 0 | 0 | 0 | 0 | 0 | 0 | 0 | 0 | 0 | 0 |
| 2.35 | 0.63 | 0.01 | 2.37 | 2.28 | 2.06 | 0.02 | 0 | 0 | 0 | 0 | 0 | 0 | 0 | 0 | 0 |
| 2.45 | 1.45 | 0.01 | 2.64 | 1.64 | 1.76 | 0.04 | 0 | 0.03 | 0 | 0 | 0 | 0 | 0 | 0 | 0 |
| 2.55 | 2.47 | 0.02 | 2.55 | 1.22 | 1.43 | 0.08 | 0 | 0.13 | 0.02 | 0 | 0 | 0 | 0.12 | 0.02 | 0 |
| 2.65 | 2.98 | 0.04 | 2.11 | 1.00 | 1.25 | 0.25 | 0.02 | 0.40 | 0.06 | 0 | 0.01 | 0 | 0.11 | 0.04 | 0 |
| 2.75 | 2.71 | 0.07 | 1.81 | 0.78 | 1.10 | 0.84 | 0.16 | 0.78 | 0.18 | 0 | 0.01 | 0 | 0 | 0.15 | 0.02 |
| 2.85 | 1.99 | 0.12 | 1.52 | 0.72 | 1.00 | 1.73 | 0.34 | 1.27 | 0.45 | 0 | 0.02 | 0.02 | 0.35 | 0.21 | 0.04 |
| 2.95 | 1.30 | 0.19 | 1.22 | 0.63 | 0.94 | 2.65 | 0.71 | 1.89 | 0.83 | 0 | 0.15 | 0.04 | 0.41 | 0.34 | 0.12 |
| 3.05 | 0.89 | 0.29 | 1.04 | 0.60 | 0.85 | 3.21 | 1.31 | 2.40 | 1.28 | 0.14 | 0.34 | 0.10 | 0.82 | 0.65 | 0.23 |
| 3.15 | 0.73 | 0.40 | 0.90 | 0.61 | 0.83 | 2.90 | 1.78 | 2.42 | 1.68 | 0.14 | 0.60 | 0.23 | 0.80 | 0.94 | 0.43 |
| 3.25 | 0.72 | 0.53 | 0.86 | 0.70 | 0.83 | 1.93 | 2.24 | 2.56 | 1.97 | 0.24 | 0.85 | 0.40 | 1.29 | 1.20 | 0.58 |
| 3.35 | 0.70 | 0.67 | 0.77 | 0.70 | 0.80 | 0.94 | 2.52 | 2.73 | 2.12 | 0.39 | 1.16 | 0.57 | 1.11 | 1.49 | 0.92 |
| 3.45 | 0.71 | 0.80 | 0.76 | 0.73 | 0.81 | 0.36 | 2.75 | 2.38 | 2.27 | 0.80 | 1.19 | 0.78 | 1.65 | 1.81 | 1.04 |
| 3.55 | 0.73 | 0.90 | 0.71 | 0.79 | 0.84 | 0.13 | 2.74 | 2.12 | 2.26 | 0.77 | 1.32 | 1.02 | 1.18 | 1.94 | 1.29 |
| 3.65 | 0.72 | 1.01 | 0.75 | 0.86 | 0.83 | 0.08 | 2.64 | 1.74 | 2.14 | 1.05 | 1.36 | 1.22 | 1.17 | 2.10 | 1.40 |
| 3.75 | 0.71 | 1.12 | 0.77 | 0.91 | 0.87 | 0.12 | 2.41 | 1.27 | 1.93 | 1.55 | 1.68 | 1.33 | 1.80 | 2.07 | 1.57 |
| 3.85 | 0.74 | 1.23 | 0.85 | 0.94 | 0.89 | 0.17 | 2.07 | 1.05 | 1.63 | 1.72 | 1.41 | 1.43 | 1.33 | 1.99 | 1.62 |
| 3.95 | 0.73 | 1.34 | 0.87 | 0.97 | 0.93 | 0.24 | 1.87 | 0.84 | 1.35 | 1.77 | 1.61 | 1.53 | 1.11 | 2.01 | 1.44 |
| 4.05 | 0.75 | 1.44 | 0.90 | 1.03 | 1.00 | 0.30 | 1.46 | 0.69 | 1.24 | 1.85 | 1.52 | 1.49 | 1.18 | 1.72 | 1.61 |
| 4.15 | 0.76 | 1.45 | 0.93 | 1.06 | 1.02 | 0.36 | 1.22 | 0.65 | 1.08 | 1.82 | 1.52 | 1.53 | 1.31 | 1.57 | 1.48 |
| 4.25 | 0.79 | 1.35 | 1.02 | 1.19 | 1.07 | 0.47 | 1.05 | 0.63 | 1.00 | 1.62 | 1.32 | 1.39 | 0.91 | 1.48 | 1.45 |
| 4.35 | 0.84 | 1.23 | 1.04 | 1.22 | 1.12 | 0.56 | 0.91 | 0.59 | 0.92 | 1.65 | 1.34 | 1.39 | 0.72 | 1.31 | 1.34 |
| 4.45 | 0.90 | 1.07 | 1.14 | 1.28 | 1.18 | 0.71 | 0.75 | 0.60 | 0.82 | 1.72 | 1.10 | 1.27 | 0.77 | 1.17 | 1.21 |
| 4.55 | 0.96 | 0.95 | 1.22 | 1.27 | 1.23 | 0.74 | 0.70 | 0.62 | 0.85 | 1.39 | 1.05 | 1.21 | 0.72 | 1.08 | 1.24 |
| 4.65 | 1.02 | 0.88 | 1.27 | 1.28 | 1.23 | 0.82 | 0.62 | 0.64 | 0.83 | 1.17 | 0.91 | 1.06 | 0.80 | 1.02 | 1.02 |
| 4.75 | 1.10 | 0.85 | 1.30 | 1.21 | 1.20 | 0.93 | 0.69 | 0.59 | 0.82 | 1.26 | 1.03 | 1.02 | 0.89 | 0.90 | 1.04 |
| 4.85 | 1.16 | 0.82 | 1.29 | 1.08 | 1.17 | 1.00 | 0.68 | 0.69 | 0.80 | 1.09 | 0.90 | 0.93 | 0.74 | 0.79 | 0.98 |
| 4.95 | 1.19 | 0.84 | 1.25 | 1.03 | 1.13 | 1.05 | 0.66 | 0.73 | 0.80 | 0.91 | 0.79 | 0.95 | 0.77 | 0.85 | 0.91 |
| 5.05 | 1.21 | 0.83 | 1.18 | 0.93 | 1.05 | 1.09 | 0.63 | 0.76 | 0.83 | 0.84 | 0.76 | 0.87 | 0.77 | 0.82 | 0.85 |
| 5.15 | 1.19 | 0.83 | 1.07 | 0.89 | 1.02 | 1.17 | 0.66 | 0.82 | 0.83 | 0.87 | 0.78 | 0.81 | 0.83 | 0.81 | 0.78 |
| 5.25 | 1.15 | 0.86 | 0.99 | 0.87 | 1.00 | 1.21 | 0.72 | 0.91 | 0.88 | 0.83 | 0.75 | 0.77 | 0.83 | 0.78 | 0.80 |
| 5.35 | 1.10 | 0.87 | 0.96 | 0.84 | 0.97 | 1.27 | 0.74 | 0.95 | 0.87 | 0.78 | 0.80 | 0.73 | 0.79 | 0.84 | 0.77 |
| 5.45 | 1.06 | 0.92 | 0.90 | 0.88 | 0.95 | 1.26 | 0.82 | 0.95 | 0.92 | 0.74 | 0.77 | 0.82 | 0.72 | 0.79 | 0.74 |
| 5.55 | 1.03 | 0.93 | 0.87 | 0.88 | 0.94 | 1.26 | 0.86 | 1.00 | 0.90 | 0.67 | 0.86 | 0.75 | 1.03 | 0.83 | 0.78 |
| 5.65 | 1.00 | 0.97 | 0.89 | 0.84 | 0.92 | 1.25 | 0.92 | 1.01 | 0.95 | 0.69 | 0.81 | 0.77 | 1.01 | 0.83 | 0.79 |
| 5.75 | 0.98 | 0.99 | 0.88 | 0.88 | 0.94 | 1.22 | 0.97 | 1.05 | 0.99 | 0.70 | 0.90 | 0.77 | 0.89 | 0.82 | 0.75 |
| 5.85 | 0.98 | 1.05 | 0.88 | 0.89 | 0.93 | 1.15 | 1.01 | 1.04 | 0.99 | 0.65 | 0.92 | 0.85 | 1.26 | 0.89 | 0.85 |
| 5.95 | 0.96 | 1.07 | 0.88 | 0.90 | 0.92 | 1.11 | 1.05 | 1.04 | 1.07 | 0.72 | 0.92 | 0.92 | 1.20 | 1.01 | 0.84 |

At 2470 K:

| r (Å) | O–O | O–Si | O–Sr | O–Cd | O–Pb | Si–Si | Si–Sr | Si–Cd | Si–Pb | Sr–Sr | Sr–Cd | Sr–Pb | Cd–Cd | Cd–Pb | Pb–Pb |
| --- | --- | --- | --- | --- | --- | --- | --- | --- | --- | --- | --- | --- | --- | --- | --- |
| 1.35 | 0 | 0.02 | 0 | 0 | 0 | 0 | 0 | 0 | 0 | 0 | 0 | 0 | 0 | 0 | 0 |
| 1.45 | 0 | 1.56 | 0 | 0 | 0 | 0 | 0 | 0 | 0 | 0 | 0 | 0 | 0 | 0 | 0 |
| 1.55 | 0 | 9.43 | 0 | 0 | 0 | 0 | 0 | 0 | 0 | 0 | 0 | 0 | 0 | 0 | 0 |
| 1.65 | 0 | 12.60 | 0 | 0 | 0 | 0 | 0 | 0 | 0 | 0 | 0 | 0 | 0 | 0 | 0 |
| 1.75 | 0 | 6.70 | 0 | 0.03 | 0 | 0 | 0 | 0 | 0 | 0 | 0 | 0 | 0 | 0 | 0 |
| 1.85 | 0 | 2.21 | 0 | 0.45 | 0.06 | 0 | 0 | 0 | 0 | 0 | 0 | 0 | 0 | 0 | 0 |
| 1.95 | 0 | 0.61 | 0.03 | 1.62 | 0.42 | 0 | 0 | 0 | 0 | 0 | 0 | 0 | 0 | 0 | 0 |
| 2.05 | 0.01 | 0.17 | 0.23 | 2.89 | 1.26 | 0 | 0 | 0 | 0 | 0 | 0 | 0 | 0 | 0 | 0 |
| 2.15 | 0.06 | 0.06 | 0.87 | 3.37 | 1.94 | 0 | 0 | 0 | 0 | 0 | 0 | 0 | 0 | 0 | 0 |
| 2.25 | 0.25 | 0.03 | 1.67 | 2.92 | 2.06 | 0.01 | 0 | 0.01 | 0 | 0 | 0 | 0 | 0 | 0 | 0 |
| 2.35 | 0.71 | 0.02 | 2.24 | 2.25 | 2.05 | 0.02 | 0 | 0.01 | 0 | 0 | 0 | 0 | 0 | 0 | 0 |
| 2.45 | 1.50 | 0.02 | 2.47 | 1.75 | 1.71 | 0.10 | 0 | 0.04 | 0 | 0 | 0 | 0 | 0.07 | 0.01 | 0 |
| 2.55 | 2.39 | 0.03 | 2.35 | 1.23 | 1.41 | 0.17 | 0 | 0.17 | 0.02 | 0 | 0 | 0 | 0.12 | 0 | 0.01 |
| 2.65 | 2.82 | 0.06 | 2.11 | 0.98 | 1.20 | 0.42 | 0.06 | 0.56 | 0.08 | 0 | 0 | 0 | 0.12 | 0.10 | 0 |
| 2.75 | 2.64 | 0.09 | 1.83 | 0.77 | 1.13 | 0.97 | 0.18 | 0.90 | 0.31 | 0 | 0.07 | 0 | 0.49 | 0.08 | 0.03 |
| 2.85 | 2.03 | 0.16 | 1.43 | 0.74 | 1.00 | 1.81 | 0.42 | 1.40 | 0.57 | 0 | 0.02 | 0.03 | 0.46 | 0.20 | 0.07 |
| 2.95 | 1.41 | 0.22 | 1.22 | 0.76 | 0.93 | 2.66 | 0.87 | 1.86 | 0.92 | 0.02 | 0.19 | 0.05 | 0.57 | 0.40 | 0.14 |
| 3.05 | 0.97 | 0.32 | 1.06 | 0.68 | 0.87 | 3.07 | 1.35 | 2.27 | 1.22 | 0.06 | 0.44 | 0.15 | 0.66 | 0.66 | 0.27 |
| 3.15 | 0.78 | 0.41 | 0.99 | 0.69 | 0.83 | 2.74 | 1.79 | 2.48 | 1.54 | 0.10 | 0.62 | 0.24 | 0.87 | 0.93 | 0.47 |
| 3.25 | 0.69 | 0.56 | 0.80 | 0.71 | 0.81 | 1.91 | 2.09 | 2.49 | 1.88 | 0.21 | 0.91 | 0.39 | 1.37 | 1.10 | 0.64 |
| 3.35 | 0.71 | 0.68 | 0.79 | 0.69 | 0.81 | 1.04 | 2.39 | 2.53 | 2.05 | 0.38 | 0.93 | 0.64 | 1.21 | 1.31 | 0.89 |
| 3.45 | 0.71 | 0.77 | 0.78 | 0.76 | 0.81 | 0.44 | 2.55 | 2.28 | 2.17 | 0.42 | 1.20 | 0.91 | 1.56 | 1.57 | 0.89 |
| 3.55 | 0.70 | 0.88 | 0.75 | 0.82 | 0.83 | 0.19 | 2.47 | 2.05 | 2.15 | 0.71 | 1.41 | 1.13 | 1.70 | 1.70 | 1.19 |
| 3.65 | 0.71 | 1.01 | 0.75 | 0.86 | 0.86 | 0.14 | 2.55 | 1.72 | 2.08 | 0.97 | 1.32 | 1.35 | 1.90 | 1.91 | 1.45 |
| 3.75 | 0.73 | 1.09 | 0.76 | 0.91 | 0.89 | 0.14 | 2.43 | 1.38 | 1.77 | 1.15 | 1.81 | 1.42 | 1.59 | 1.76 | 1.48 |
| 3.85 | 0.74 | 1.20 | 0.81 | 0.87 | 0.93 | 0.15 | 2.13 | 1.02 | 1.61 | 1.32 | 1.68 | 1.61 | 1.23 | 1.61 | 1.58 |
| 3.95 | 0.72 | 1.32 | 0.83 | 1.00 | 0.92 | 0.20 | 1.85 | 0.93 | 1.40 | 1.32 | 1.65 | 1.60 | 1.35 | 1.70 | 1.55 |
| 4.05 | 0.76 | 1.40 | 0.90 | 1.05 | 0.97 | 0.30 | 1.54 | 0.88 | 1.21 | 1.45 | 1.42 | 1.66 | 1.44 | 1.56 | 1.43 |
| 4.15 | 0.78 | 1.43 | 0.94 | 1.13 | 1.01 | 0.38 | 1.27 | 0.76 | 1.12 | 1.43 | 1.34 | 1.54 | 1.15 | 1.43 | 1.37 |
| 4.25 | 0.82 | 1.35 | 1.00 | 1.15 | 1.04 | 0.44 | 1.09 | 0.68 | 1.01 | 1.37 | 1.29 | 1.58 | 0.91 | 1.38 | 1.28 |
| 4.35 | 0.85 | 1.23 | 1.08 | 1.28 | 1.10 | 0.54 | 0.93 | 0.72 | 0.94 | 1.37 | 1.26 | 1.46 | 0.78 | 1.18 | 1.27 |
| 4.45 | 0.92 | 1.07 | 1.18 | 1.29 | 1.16 | 0.64 | 0.84 | 0.62 | 0.85 | 1.16 | 1.20 | 1.37 | 1.06 | 1.17 | 1.23 |
| 4.55 | 0.96 | 0.94 | 1.21 | 1.24 | 1.21 | 0.71 | 0.77 | 0.68 | 0.88 | 1.38 | 1.14 | 1.36 | 0.64 | 1.13 | 1.12 |
| 4.65 | 1.03 | 0.90 | 1.32 | 1.23 | 1.17 | 0.82 | 0.70 | 0.69 | 0.84 | 1.20 | 1.10 | 1.11 | 0.80 | 1.09 | 1.11 |
| 4.75 | 1.06 | 0.87 | 1.31 | 1.14 | 1.21 | 0.91 | 0.70 | 0.67 | 0.80 | 1.00 | 0.91 | 1.14 | 0.80 | 0.97 | 1.04 |
| 4.85 | 1.12 | 0.83 | 1.27 | 1.09 | 1.15 | 1.02 | 0.66 | 0.66 | 0.81 | 0.96 | 0.91 | 1.04 | 0.65 | 0.90 | 0.97 |
| 4.95 | 1.16 | 0.82 | 1.22 | 1.00 | 1.12 | 1.04 | 0.65 | 0.73 | 0.78 | 0.92 | 0.90 | 1.00 | 0.71 | 0.85 | 0.87 |
| 5.05 | 1.18 | 0.83 | 1.19 | 0.93 | 1.06 | 1.12 | 0.70 | 0.75 | 0.78 | 0.93 | 0.78 | 0.92 | 0.75 | 0.77 | 0.85 |
| 5.15 | 1.17 | 0.85 | 1.09 | 0.90 | 1.01 | 1.19 | 0.74 | 0.81 | 0.81 | 0.72 | 0.84 | 0.85 | 0.67 | 0.93 | 0.81 |
| 5.25 | 1.14 | 0.86 | 1.03 | 0.89 | 1.00 | 1.24 | 0.74 | 0.83 | 0.82 | 0.84 | 0.79 | 0.84 | 0.82 | 0.87 | 0.85 |
| 5.35 | 1.10 | 0.88 | 0.96 | 0.90 | 0.96 | 1.22 | 0.79 | 0.91 | 0.84 | 0.90 | 0.76 | 0.85 | 0.72 | 0.89 | 0.76 |
| 5.45 | 1.06 | 0.90 | 0.92 | 0.88 | 0.95 | 1.26 | 0.82 | 0.90 | 0.87 | 0.82 | 0.72 | 0.77 | 0.67 | 0.94 | 0.80 |
| 5.55 | 1.02 | 0.93 | 0.92 | 0.88 | 0.94 | 1.25 | 0.87 | 0.99 | 0.91 | 0.70 | 0.75 | 0.78 | 1.08 | 0.82 | 0.81 |
| 5.65 | 0.99 | 0.96 | 0.90 | 0.91 | 0.93 | 1.28 | 0.91 | 0.99 | 0.94 | 0.77 | 0.77 | 0.80 | 0.80 | 0.89 | 0.82 |
| 5.75 | 0.98 | 1.01 | 0.87 | 0.88 | 0.93 | 1.18 | 0.96 | 0.99 | 0.99 | 0.72 | 0.79 | 0.85 | 0.97 | 0.98 | 0.83 |
| 5.85 | 0.97 | 1.04 | 0.87 | 0.90 | 0.94 | 1.16 | 0.97 | 1.03 | 1.00 | 0.83 | 0.89 | 0.86 | 0.97 | 0.93 | 0.79 |
| 5.95 | 0.96 | 1.04 | 0.87 | 0.91 | 0.93 | 1.12 | 0.98 | 1.07 | 1.02 | 0.83 | 1.01 | 0.88 | 1.23 | 1.02 | 0.85 |

At 2780 K:

| r (Å) | O–O | O–Si | O–Sr | O–Cd | O–Pb | Si–Si | Si–Sr | Si–Cd | Si–Pb | Sr–Sr | Sr–Cd | Sr–Pb | Cd–Cd | Cd–Pb | Pb–Pb |
| --- | --- | --- | --- | --- | --- | --- | --- | --- | --- | --- | --- | --- | --- | --- | --- |
| 1.35 | 0 | 0.03 | 0 | 0 | 0 | 0 | 0 | 0 | 0 | 0 | 0 | 0 | 0 | 0 | 0 |
| 1.45 | 0 | 1.75 | 0 | 0 | 0 | 0 | 0 | 0 | 0 | 0 | 0 | 0 | 0 | 0 | 0 |
| 1.55 | 0 | 9.54 | 0 | 0 | 0 | 0 | 0 | 0 | 0 | 0 | 0 | 0 | 0 | 0 | 0 |
| 1.65 | 0 | 12.06 | 0 | 0 | 0 | 0 | 0 | 0 | 0 | 0 | 0 | 0 | 0 | 0 | 0 |
| 1.75 | 0 | 6.78 | 0 | 0.06 | 0 | 0 | 0 | 0 | 0 | 0 | 0 | 0 | 0 | 0 | 0 |
| 1.85 | 0 | 2.50 | 0 | 0.45 | 0.09 | 0 | 0 | 0 | 0 | 0 | 0 | 0 | 0 | 0 | 0 |
| 1.95 | 0 | 0.81 | 0.05 | 1.67 | 0.51 | 0 | 0 | 0 | 0 | 0 | 0 | 0 | 0 | 0 | 0 |
| 2.05 | 0.02 | 0.25 | 0.31 | 2.95 | 1.34 | 0 | 0 | 0 | 0 | 0 | 0 | 0 | 0 | 0 | 0 |
| 2.15 | 0.08 | 0.09 | 0.95 | 3.26 | 1.94 | 0.01 | 0 | 0 | 0 | 0 | 0 | 0 | 0 | 0 | 0 |
| 2.25 | 0.31 | 0.05 | 1.63 | 2.80 | 2.07 | 0.04 | 0 | 0 | 0 | 0 | 0 | 0 | 0 | 0 | 0 |
| 2.35 | 0.80 | 0.04 | 2.24 | 2.15 | 1.92 | 0.11 | 0 | 0.02 | 0 | 0 | 0 | 0 | 0 | 0 | 0 |
| 2.45 | 1.60 | 0.04 | 2.41 | 1.63 | 1.64 | 0.14 | 0.01 | 0.04 | 0.01 | 0 | 0 | 0 | 0 | 0 | 0 |
| 2.55 | 2.25 | 0.05 | 2.30 | 1.23 | 1.42 | 0.25 | 0.01 | 0.25 | 0.04 | 0 | 0 | 0 | 0.06 | 0 | 0 |
| 2.65 | 2.72 | 0.07 | 2.00 | 1.03 | 1.23 | 0.48 | 0.05 | 0.49 | 0.12 | 0 | 0 | 0.01 | 0.18 | 0.05 | 0.01 |
| 2.75 | 2.61 | 0.10 | 1.72 | 0.84 | 1.04 | 0.98 | 0.18 | 1.05 | 0.35 | 0 | 0.04 | 0.01 | 0.28 | 0.21 | 0.04 |
| 2.85 | 2.07 | 0.16 | 1.43 | 0.77 | 1.00 | 1.65 | 0.49 | 1.42 | 0.54 | 0.01 | 0.10 | 0.05 | 0.57 | 0.38 | 0.14 |
| 2.95 | 1.46 | 0.24 | 1.24 | 0.71 | 0.90 | 2.49 | 0.85 | 1.68 | 0.91 | 0.08 | 0.24 | 0.08 | 0.68 | 0.48 | 0.23 |
| 3.05 | 1.04 | 0.33 | 1.10 | 0.70 | 0.85 | 2.91 | 1.38 | 2.19 | 1.20 | 0.12 | 0.37 | 0.18 | 1.31 | 0.70 | 0.33 |
| 3.15 | 0.83 | 0.42 | 0.98 | 0.74 | 0.81 | 2.80 | 1.88 | 2.35 | 1.50 | 0.12 | 0.58 | 0.34 | 1.44 | 1.12 | 0.59 |
| 3.25 | 0.73 | 0.56 | 0.85 | 0.69 | 0.81 | 2.15 | 2.11 | 2.37 | 1.79 | 0.27 | 0.82 | 0.47 | 1.64 | 1.16 | 0.87 |
| 3.35 | 0.69 | 0.69 | 0.82 | 0.77 | 0.80 | 1.21 | 2.34 | 2.23 | 1.85 | 0.39 | 0.90 | 0.64 | 1.39 | 1.44 | 0.96 |
| 3.45 | 0.70 | 0.81 | 0.81 | 0.78 | 0.79 | 0.57 | 2.59 | 2.30 | 2.04 | 0.56 | 1.26 | 0.90 | 1.28 | 1.71 | 1.07 |
| 3.55 | 0.71 | 0.92 | 0.75 | 0.80 | 0.79 | 0.26 | 2.52 | 1.95 | 2.05 | 0.69 | 1.35 | 1.16 | 1.91 | 1.58 | 1.31 |
| 3.65 | 0.71 | 1.03 | 0.82 | 0.82 | 0.82 | 0.20 | 2.44 | 1.49 | 1.83 | 0.93 | 1.51 | 1.28 | 1.58 | 1.58 | 1.38 |
| 3.75 | 0.70 | 1.13 | 0.82 | 0.84 | 0.83 | 0.21 | 2.36 | 1.34 | 1.73 | 1.08 | 1.63 | 1.27 | 1.89 | 1.68 | 1.62 |
| 3.85 | 0.73 | 1.23 | 0.87 | 0.90 | 0.87 | 0.25 | 2.01 | 1.11 | 1.50 | 1.23 | 1.69 | 1.46 | 1.82 | 1.79 | 1.59 |
| 3.95 | 0.73 | 1.35 | 0.84 | 0.96 | 0.93 | 0.31 | 1.76 | 0.85 | 1.31 | 1.16 | 1.50 | 1.51 | 1.41 | 1.49 | 1.70 |
| 4.05 | 0.77 | 1.41 | 0.89 | 0.99 | 0.94 | 0.38 | 1.49 | 0.84 | 1.18 | 1.29 | 1.57 | 1.61 | 1.46 | 1.38 | 1.65 |
| 4.15 | 0.78 | 1.41 | 0.90 | 1.08 | 0.98 | 0.45 | 1.25 | 0.69 | 1.04 | 1.32 | 1.54 | 1.41 | 1.32 | 1.44 | 1.51 |
| 4.25 | 0.82 | 1.33 | 1.00 | 1.18 | 1.04 | 0.52 | 1.07 | 0.70 | 0.97 | 1.27 | 1.30 | 1.46 | 1.42 | 1.41 | 1.42 |
| 4.35 | 0.87 | 1.23 | 1.08 | 1.20 | 1.07 | 0.60 | 0.93 | 0.72 | 0.88 | 1.44 | 1.24 | 1.41 | 0.85 | 1.26 | 1.40 |
| 4.45 | 0.92 | 1.07 | 1.11 | 1.21 | 1.16 | 0.69 | 0.86 | 0.59 | 0.86 | 1.36 | 1.14 | 1.30 | 0.87 | 1.02 | 1.17 |
| 4.55 | 0.96 | 0.97 | 1.23 | 1.23 | 1.17 | 0.74 | 0.86 | 0.60 | 0.84 | 1.18 | 1.11 | 1.21 | 0.92 | 1.06 | 1.17 |
| 4.65 | 1.03 | 0.90 | 1.29 | 1.19 | 1.18 | 0.84 | 0.76 | 0.71 | 0.77 | 1.18 | 1.06 | 1.13 | 0.76 | 0.99 | 1.12 |
| 4.75 | 1.08 | 0.86 | 1.28 | 1.16 | 1.19 | 0.91 | 0.73 | 0.69 | 0.78 | 1.00 | 1.07 | 1.14 | 0.99 | 0.86 | 1.00 |
| 4.85 | 1.14 | 0.84 | 1.24 | 1.10 | 1.13 | 1.02 | 0.73 | 0.70 | 0.83 | 1.02 | 0.96 | 0.96 | 0.84 | 0.99 | 1.03 |
| 4.95 | 1.16 | 0.83 | 1.21 | 1.07 | 1.13 | 1.06 | 0.69 | 0.77 | 0.80 | 0.96 | 0.86 | 0.98 | 0.72 | 0.94 | 1.02 |
| 5.05 | 1.17 | 0.83 | 1.15 | 0.95 | 1.07 | 1.12 | 0.71 | 0.83 | 0.79 | 0.96 | 0.72 | 0.88 | 0.70 | 0.88 | 0.85 |
| 5.15 | 1.17 | 0.84 | 1.09 | 0.93 | 1.03 | 1.17 | 0.77 | 0.84 | 0.84 | 0.78 | 0.83 | 0.92 | 0.57 | 0.81 | 0.83 |
| 5.25 | 1.13 | 0.87 | 1.06 | 0.89 | 0.98 | 1.10 | 0.78 | 0.88 | 0.85 | 0.78 | 0.80 | 0.88 | 0.84 | 0.77 | 0.84 |
| 5.35 | 1.09 | 0.89 | 1.00 | 0.89 | 0.97 | 1.25 | 0.82 | 0.94 | 0.89 | 0.73 | 0.81 | 0.90 | 0.71 | 0.85 | 0.88 |
| 5.45 | 1.05 | 0.91 | 0.94 | 0.91 | 0.96 | 1.22 | 0.80 | 0.98 | 0.89 | 0.84 | 0.80 | 0.90 | 0.77 | 0.80 | 0.82 |
| 5.55 | 1.02 | 0.94 | 0.91 | 0.88 | 0.97 | 1.22 | 0.84 | 0.96 | 0.92 | 0.72 | 0.85 | 0.80 | 0.67 | 0.91 | 0.90 |
| 5.65 | 0.99 | 0.97 | 0.91 | 0.91 | 0.95 | 1.19 | 0.92 | 0.96 | 0.95 | 0.78 | 0.89 | 0.88 | 1.15 | 0.96 | 0.82 |
| 5.75 | 0.96 | 1.00 | 0.90 | 0.94 | 0.94 | 1.17 | 0.95 | 1.07 | 1.00 | 0.85 | 0.87 | 0.86 | 0.91 | 0.89 | 0.83 |
| 5.85 | 0.96 | 1.02 | 0.86 | 0.89 | 0.95 | 1.11 | 0.97 | 1.10 | 1.01 | 0.76 | 0.98 | 0.91 | 0.87 | 0.85 | 0.90 |
| 5.95 | 0.95 | 1.05 | 0.87 | 0.92 | 0.94 | 1.08 | 1.01 | 1.10 | 1.05 | 0.82 | 1.02 | 0.91 | 1.05 | 0.95 | 0.84 |

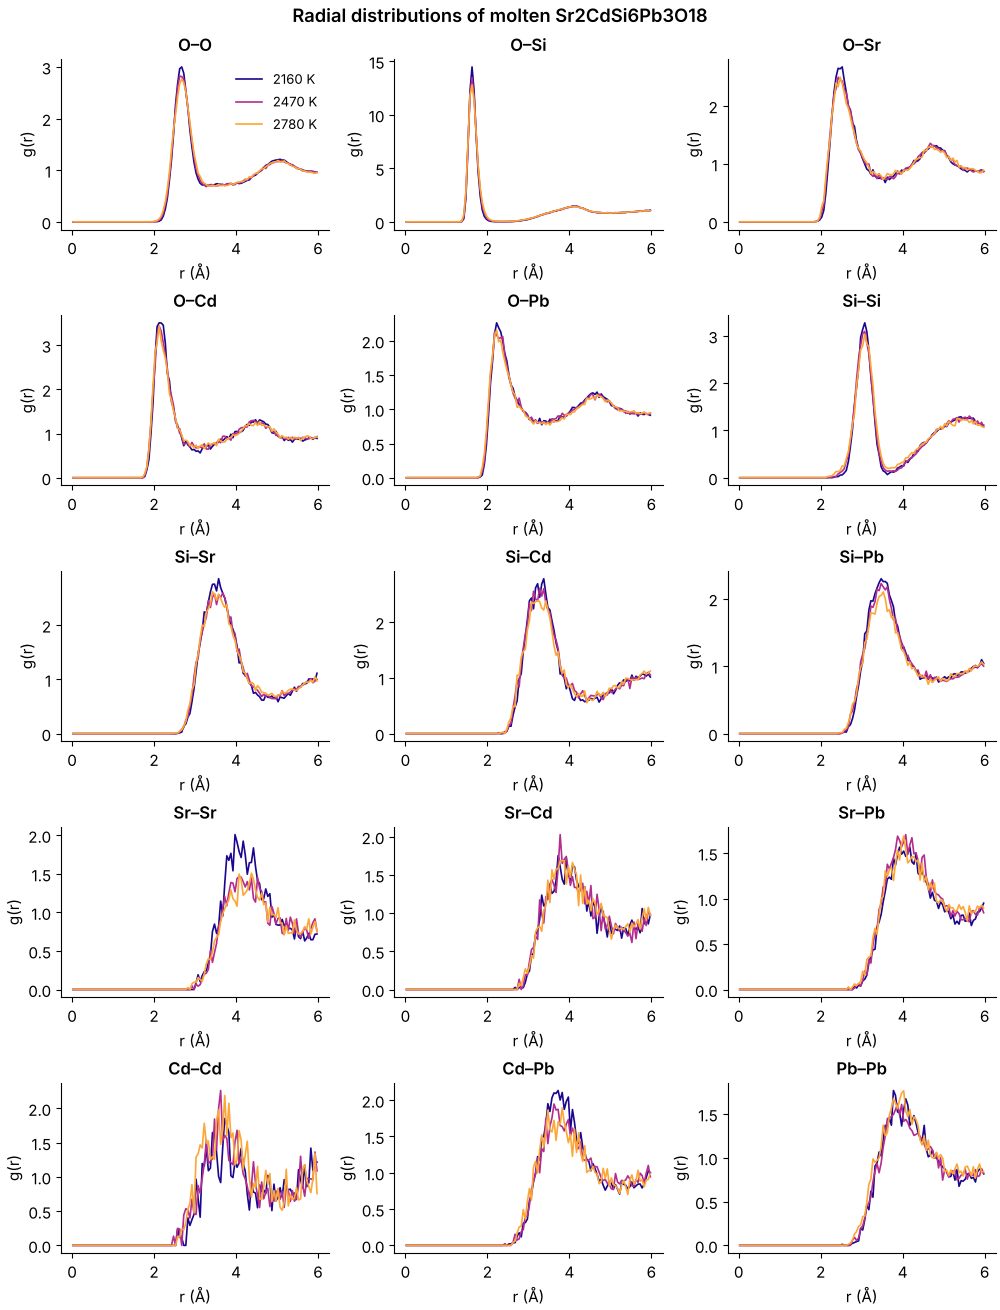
The radial distribution of each pair of elements in molten Sr2CdSi6Pb3O18, at 2160, 2470 and 2780 K.

The number of neighbours is the integral of 4πr²ρ g(r) out to the minimum after the first peak, on the finer steps. A peak under 0.8 doesn't count, and a pair is left out unless g(r), smoothed, then falls to under 1 and under 0.6 of the peak within the range gathered.

| T (K) | Pair | Peak (Å) | Height | Minimum (Å) | Of the second round the first | Of the first round the second |
| --- | --- | --- | --- | --- | --- | --- |
| 2160 | O–O | 2.68 | 3.0 | 3.40 | 5.78 | 5.78 |
| 2470 | O–O | 2.62 | 2.8 | 3.55 | 6.25 | 6.25 |
| 2780 | O–O | 2.68 | 2.8 | 3.45 | 5.83 | 5.83 |
| 2160 | O–Si | 1.62 | 14.5 | 2.40 | 1.33 | 4.00 |
| 2470 | O–Si | 1.62 | 13.5 | 2.40 | 1.34 | 4.01 |
| 2780 | O–Si | 1.62 | 12.8 | 2.40 | 1.33 | 4.00 |
| 2160 | O–Sr | 2.53 | 2.7 | 3.60 | 0.81 | 7.31 |
| 2470 | O–Sr | 2.43 | 2.5 | 3.60 | 0.79 | 7.10 |
| 2780 | O–Sr | 2.48 | 2.5 | 3.55 | 0.75 | 6.74 |
| 2160 | O–Cd | 2.12 | 3.5 | 3.10 | 0.28 | 5.02 |
| 2470 | O–Cd | 2.12 | 3.4 | 3.30 | 0.31 | 5.54 |
| 2780 | O–Cd | 2.12 | 3.4 | 3.10 | 0.27 | 4.77 |
| 2160 | O–Pb | 2.23 | 2.3 | 3.35 | 0.90 | 5.38 |
| 2470 | O–Pb | 2.18 | 2.1 | 3.45 | 0.94 | 5.63 |
| 2780 | O–Pb | 2.23 | 2.2 | 3.45 | 0.91 | 5.44 |
| 2160 | Si–Si | 3.08 | 3.3 | 3.65 | 2.12 | 2.12 |
| 2470 | Si–Si | 3.08 | 3.1 | 3.75 | 2.15 | 2.15 |
| 2780 | Si–Si | 3.08 | 3.0 | 3.70 | 2.18 | 2.18 |
| 2160 | Si–Sr | 3.58 | 2.9 | 5.05 | 2.32 | 6.97 |
| 2470 | Si–Sr | 3.68 | 2.6 | 4.95 | 2.20 | 6.59 |
| 2780 | Si–Sr | 3.43 | 2.6 | 5.00 | 2.20 | 6.59 |
| 2160 | Si–Cd | 3.38 | 2.8 | 4.40 | 0.77 | 4.64 |
| 2470 | Si–Cd | 3.28 | 2.6 | 4.50 | 0.80 | 4.81 |
| 2780 | Si–Cd | 3.23 | 2.4 | 4.55 | 0.77 | 4.60 |
| 2160 | Si–Pb | 3.48 | 2.3 | 4.90 | 3.03 | 6.06 |
| 2470 | Si–Pb | 3.48 | 2.2 | 5.05 | 3.14 | 6.27 |
| 2780 | Si–Pb | 3.53 | 2.1 | 4.70 | 2.46 | 4.92 |
| 2160 | Sr–Sr | 3.98 | 2.0 | 5.85 | 2.95 | 2.95 |
| 2470 | Sr–Sr | 4.08 | 1.5 | 5.65 | 2.35 | 2.35 |
| 2780 | Sr–Sr | 4.38 | 1.5 | 5.60 | 2.21 | 2.21 |
| 2160 | Sr–Cd | 3.73 | 1.8 | 5.30 | 1.09 | 2.19 |
| 2470 | Sr–Cd | 3.78 | 2.0 | 5.55 | 1.22 | 2.44 |
| 2780 | Sr–Cd | 3.78 | 1.7 | 5.05 | 0.95 | 1.89 |
| 2160 | Sr–Pb | 3.93 | 1.6 | 5.35 | 3.25 | 2.17 |
| 2470 | Sr–Pb | 4.08 | 1.7 | 5.55 | 3.78 | 2.52 |
| 2780 | Sr–Pb | 4.03 | 1.7 | 5.60 | 3.73 | 2.48 |
| 2160 | Cd–Cd | 3.73 | 1.9 | 5.00 | 0.84 | 0.84 |
| 2470 | Cd–Cd | 3.62 | 2.3 | 4.90 | 0.83 | 0.83 |
| 2160 | Cd–Pb | 3.73 | 2.1 | 5.20 | 3.67 | 1.22 |
| 2470 | Cd–Pb | 3.62 | 1.9 | 5.05 | 3.13 | 1.04 |
| 2780 | Cd–Pb | 3.83 | 1.9 | 5.25 | 3.34 | 1.11 |
| 2160 | Pb–Pb | 3.78 | 1.8 | 5.45 | 3.59 | 3.59 |
| 2470 | Pb–Pb | 3.88 | 1.6 | 5.40 | 3.35 | 3.35 |
| 2780 | Pb–Pb | 4.03 | 1.8 | 5.15 | 3.09 | 3.09 |

## Diffusion

The mean squared displacement of O, in Å²:

| Time (ps) | 2160 K | 2470 K | 2780 K |
| --- | --- | --- | --- |
| 0.1 | 0.60 | 0.71 | 0.83 |
| 0.2 | 0.94 | 1.14 | 1.37 |
| 0.3 | 1.19 | 1.45 | 1.76 |
| 0.4 | 1.38 | 1.70 | 2.10 |
| 0.7 | 1.79 | 2.28 | 2.91 |
| 1.2 | 2.27 | 2.96 | 3.95 |
| 1.9 | 2.82 | 3.75 | 5.17 |
| 3.1 | 3.60 | 4.84 | 6.90 |
| 5.0 | 4.60 | 6.24 | 9.31 |
| 7.5 | 5.70 | 8.26 | 12.21 |
| 10.0 | 6.51 | 10.04 | 14.90 |
| 12.5 | 7.16 | 11.97 | 17.53 |
| 15.0 | 7.61 | 13.49 | 20.08 |
| 17.5 | 8.31 | 15.26 | 22.74 |
| 20.0 | 8.79 | 17.12 | 24.77 |

The mean squared displacement of Si, in Å²:

| Time (ps) | 2160 K | 2470 K | 2780 K |
| --- | --- | --- | --- |
| 0.1 | 0.26 | 0.31 | 0.36 |
| 0.2 | 0.44 | 0.55 | 0.66 |
| 0.3 | 0.57 | 0.72 | 0.89 |
| 0.4 | 0.68 | 0.86 | 1.08 |
| 0.7 | 0.87 | 1.18 | 1.55 |
| 1.2 | 1.09 | 1.53 | 2.16 |
| 1.9 | 1.35 | 1.97 | 2.88 |
| 3.1 | 1.72 | 2.63 | 4.00 |
| 5.0 | 2.25 | 3.48 | 5.61 |
| 7.5 | 2.88 | 4.89 | 7.77 |
| 10.0 | 3.38 | 6.18 | 9.79 |
| 12.5 | 3.81 | 7.55 | 11.96 |
| 15.0 | 4.08 | 8.63 | 13.82 |
| 17.5 | 4.60 | 9.94 | 15.97 |
| 20.0 | 4.85 | 11.19 | 17.60 |

The mean squared displacement of Sr, in Å²:

| Time (ps) | 2160 K | 2470 K | 2780 K |
| --- | --- | --- | --- |
| 0.1 | 0.41 | 0.49 | 0.56 |
| 0.2 | 0.85 | 1.05 | 1.25 |
| 0.3 | 1.09 | 1.39 | 1.72 |
| 0.4 | 1.28 | 1.65 | 2.12 |
| 0.7 | 1.75 | 2.29 | 3.18 |
| 1.2 | 2.33 | 3.14 | 4.77 |
| 1.9 | 3.05 | 4.16 | 6.85 |
| 3.1 | 4.14 | 5.90 | 10.32 |
| 5.0 | 5.92 | 8.30 | 15.65 |
| 7.5 | 7.94 | 11.48 | 22.88 |
| 10.0 | 9.76 | 14.53 | 29.96 |
| 12.5 | 12.01 | 17.46 | 37.35 |
| 15.0 | 13.60 | 20.99 | 43.94 |
| 17.5 | 15.79 | 24.28 | 50.28 |
| 20.0 | 17.74 | 26.92 | 57.46 |

The mean squared displacement of Cd, in Å²:

| Time (ps) | 2160 K | 2470 K | 2780 K |
| --- | --- | --- | --- |
| 0.1 | 0.34 | 0.40 | 0.46 |
| 0.2 | 0.83 | 1.00 | 1.17 |
| 0.3 | 1.17 | 1.44 | 1.73 |
| 0.4 | 1.41 | 1.77 | 2.18 |
| 0.7 | 1.94 | 2.53 | 3.34 |
| 1.2 | 2.57 | 3.54 | 5.08 |
| 1.9 | 3.30 | 5.03 | 7.41 |
| 3.1 | 4.46 | 7.29 | 11.09 |
| 5.0 | 6.19 | 10.83 | 16.56 |
| 7.5 | 8.24 | 15.71 | 24.14 |
| 10.0 | 10.54 | 21.55 | 32.37 |
| 12.5 | 12.11 | 26.80 | 40.26 |
| 15.0 | 14.52 | 31.66 | 50.45 |
| 17.5 | 16.42 | 36.72 | 60.68 |
| 20.0 | 18.14 | 41.06 | 71.33 |

The mean squared displacement of Pb, in Å²:

| Time (ps) | 2160 K | 2470 K | 2780 K |
| --- | --- | --- | --- |
| 0.1 | 0.22 | 0.25 | 0.29 |
| 0.2 | 0.64 | 0.75 | 0.89 |
| 0.3 | 1.02 | 1.23 | 1.50 |
| 0.4 | 1.31 | 1.61 | 2.03 |
| 0.7 | 1.81 | 2.39 | 3.26 |
| 1.2 | 2.40 | 3.34 | 4.93 |
| 1.9 | 3.16 | 4.59 | 7.08 |
| 3.1 | 4.30 | 6.63 | 10.46 |
| 5.0 | 5.97 | 9.65 | 15.65 |
| 7.5 | 8.11 | 13.73 | 22.67 |
| 10.0 | 10.30 | 17.87 | 30.09 |
| 12.5 | 12.33 | 21.77 | 37.25 |
| 15.0 | 14.36 | 26.05 | 44.63 |
| 17.5 | 16.75 | 30.13 | 51.39 |
| 20.0 | 18.53 | 34.37 | 59.07 |

D is a sixth of the slope between a tenth and four tenths of the run, with an error from resampling the atoms. The table has it in 10⁻⁵ cm²/s, which is a tenth of an Å²/ps.

| Element | 2160 K | 2470 K | 2780 K |
| --- | --- | --- | --- |
| O | 0.45 ± 0.03 | 1.19 ± 0.07 | 1.73 ± 0.10 |
| Si | 0.28 ± 0.03 | 0.85 ± 0.08 | 1.34 ± 0.13 |
| Sr | 1.31 ± 0.14 | 2.09 ± 0.28 | 4.62 ± 0.52 |
| Cd | 1.34 ± 0.33 | 3.40 ± 0.58 | 6.08 ± 1.14 |
| Pb | 1.40 ± 0.11 | 2.74 ± 0.24 | 4.82 ± 0.43 |

## Ionic conductivity

If the ions moved independently with their nominal charges, σ would be Σ N q² D / (V kT), which is 16.02 S/cm when q is in e, D in Å²/ps, V in Å³ and kT in eV. At 2160 K that is 16.02 × (288 × 2² × 0.0450 + 96 × 4² × 0.0284 + 32 × 2² × 0.1309 + 16 × 2² × 0.1338 + 48 × 2² × 0.1405)/(8080 × 0.1861) = 1.57 S/cm. Ions that are bound in a complex move together and carry less. So the second value uses the growth of the squared total dipole, Σ q r, between 1 and 3 ps, in the place of 6 t Σ N q² D. Its error is from five blocks.

| T (K) | Independent (S/cm) | Dipole's growth over 6 t V (e²/Å ps) | Together (S/cm) |
| --- | --- | --- | --- |
| 2160 | 1.57 ± 0.07 | 1.52e-2 ± 3.12e-3 | 1.31 ± 0.27 |
| 2470 | 3.35 ± 0.15 | 2.55e-2 ± 7.11e-3 | 1.92 ± 0.54 |
| 2780 | 4.70 ± 0.21 | 4.55e-2 ± 1.31e-2 | 3.04 ± 0.88 |

## Viscosity

The viscosity is V/kT times the integral of a shear stress's correlation with itself. Five independent shear stresses were followed, each in two halves of the run, and the error is the standard error of those ten. The table has the integral in mPa s against its upper limit.

| Limit (ps) | 2160 K | 2470 K | 2780 K |
| --- | --- | --- | --- |
| 0.2 | 2.73 ± 0.15 | 2.69 ± 0.22 | 2.50 ± 0.11 |
| 0.4 | 3.82 ± 0.25 | 3.73 ± 0.39 | 3.33 ± 0.22 |
| 0.6 | 4.60 ± 0.33 | 4.67 ± 0.55 | 3.99 ± 0.41 |
| 0.8 | 5.31 ± 0.45 | 5.37 ± 0.65 | 4.47 ± 0.56 |
| 1.0 | 5.84 ± 0.56 | 5.94 ± 0.81 | 5.00 ± 0.65 |
| 1.2 | 6.46 ± 0.64 | 6.41 ± 0.99 | 5.42 ± 0.70 |
| 1.4 | 7.10 ± 0.69 | 6.74 ± 1.12 | 5.80 ± 0.79 |
| 1.6 | 7.67 ± 0.75 | 7.08 ± 1.25 | 6.13 ± 0.87 |
| 1.8 | 8.16 ± 0.82 | 7.53 ± 1.37 | 6.37 ± 0.88 |
| 2.0 | 8.45 ± 0.88 | 7.84 ± 1.49 | 6.54 ± 0.95 |
| 2.2 | 8.60 ± 0.93 | 8.09 ± 1.62 | 6.83 ± 1.07 |
| 2.4 | 8.76 ± 1.05 | 8.36 ± 1.77 | 6.87 ± 1.15 |
| 2.6 | 8.92 ± 1.13 | 8.53 ± 1.89 | 7.02 ± 1.23 |
| 2.8 | 9.19 ± 1.21 | 8.80 ± 1.98 | 7.24 ± 1.32 |
| 3.0 | 9.48 ± 1.27 | 9.03 ± 2.04 | 7.39 ± 1.39 |
| 3.2 | 9.58 ± 1.34 | 9.27 ± 2.04 | 7.33 ± 1.49 |
| 3.4 | 9.81 ± 1.40 | 9.36 ± 2.10 | 7.53 ± 1.56 |
| 3.6 | 9.95 ± 1.45 | 9.72 ± 2.17 | 7.58 ± 1.67 |
| 3.8 | 9.98 ± 1.51 | 10.07 ± 2.27 | 7.69 ± 1.72 |
| 4.0 | 10.13 ± 1.55 | 10.27 ± 2.38 | 7.79 ± 1.82 |

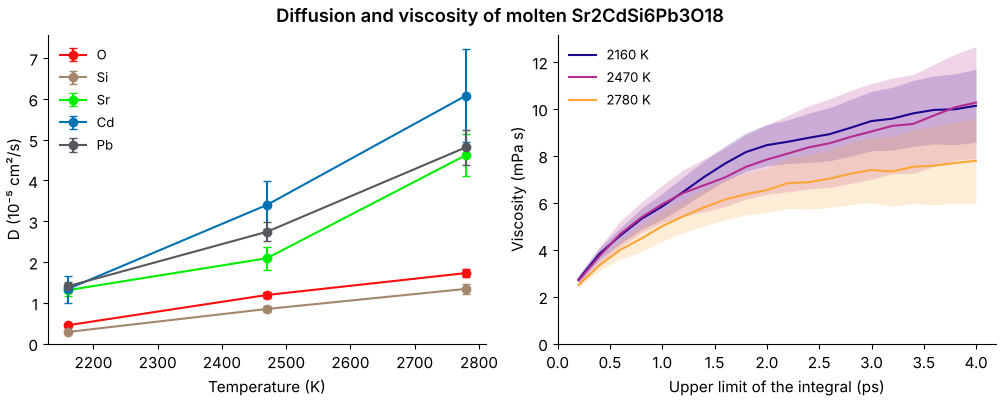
Each element's diffusion coefficient in molten Sr2CdSi6Pb3O18 against temperature (left), and the Green–Kubo integral of its shear stress with its standard error (right). Its noise grows with the limit, so a viscosity is read from the first stretch that rises by under 15%, if there is one, and leaves out any later drift.

Noise grows with the limit, so the value taken is the mean over the first stretch, from 0.6, 1, 1.4 or 2 ps to twice that, in which the integral rises by under 15%. Half that stretch's change is added to its error in quadrature. Failing such a stretch the last is used, and gives only a lower limit if the rise is larger than the error. At 2160 K it is over 9.35 ± 1.50 mPa s, from 2 to 4 ps. At 2470 K it is over 9.03 ± 2.32 mPa s, from 2 to 4 ps. At 2780 K it is 7.26 ± 1.53 mPa s, from 2 to 4 ps.
